# Isotope shifts of the vibrations: Cs3MgZnNiF9, polymorph F1

The nominal charges in Cs3MgZnNiF9 are Cs +1, Mg +2, Zn +2, Ni +2 and F -1.

## Ordering F1-8 (C2/m)

It stands for 67% of the polymorph at 300 K. Its modes are its own, so what follows isn't averaged with other orderings.

The modes are from r²SCAN+rVV10 with a Hubbard U of 3.97 eV on Ni, in our DFT code. The log of the vibrations tells of the spins and the U.

Changing an isotope changes the masses and leaves the force constants alone, so the shifts show which atoms each line belongs to. The dynamical matrix was built again from the force constants that were calculated for the vibrations at Γ, with each of the elements below in turn given another mass, and modes were paired by the overlap of their eigenvectors. A star marks a pair whose squared overlap is under 0.7, where the new mass mixes neighbouring modes and the shift means little. The masses are physical constants.

| Element | Usual mass (amu) | Substituted mass (amu) |
| --- | --- | --- |
| Mg | 24.305 | 25.983 |
| Ni | 58.693 | 61.928 |
| Zn | 65.380 | 67.925 |

| cm⁻¹ | Symmetry | Mg's share (%), and shift with ²⁶Mg (cm⁻¹) | Ni's share (%), and shift with ⁶²Ni (cm⁻¹) | Zn's share (%), and shift with ⁶⁸Zn (cm⁻¹) |
| --- | --- | --- | --- | --- |
| 56.5 | Bu | 0, 0.00 | 0, 0.00 | 0, 0.00 |
| 57.8 | Bg | 2, -0.04 | 14, -0.22 | 7, -0.08 |
| 59.0 | Ag | 2, -0.04 | 6, -0.10 | 6, -0.07 |
| 66.4 | Bu | 0, 0.00 | 0, 0.00 | 2, -0.02 |
| 68.5 | Au | 0, 0.00 | 0, 0.00 | 0, 0.00 |
| 69.1 | Bu | 1, -0.02 | 1, -0.02 | 3, -0.04 |
| 72.4 | Au | 0, -0.01 | 3, -0.05 | 5, -0.07 |
| 73.1 | Bu | 1, -0.03 | 3, -0.06 | 3, -0.04 |
| 74.0 | Ag | 0, 0.00 | 0, 0.00 | 1, -0.01 |
| 78.0 | Ag | 1, -0.03 | 3, -0.07 | 3, -0.05 |
| 78.0 | Au | 2, -0.05 | 0, 0.00 | 1, -0.01 |
| 81.0 | Bg | 0, 0.00 | 0, 0.00 | 0, -0.01 |
| 81.4 | Ag | 0, -0.01 | 0, -0.01 | 0, -0.01 |
| 85.8 | Bu | 0, -0.01 | 0, 0.00 | 3, -0.05 |
| 90.4 | Bu | 3, -0.09 | 11, -0.27 | 9, -0.17 |
| 91.8 | Ag | 3, -0.11 | 14, -0.34 | 13, -0.22 |
| 98.0 | Bu | 0, -0.01 | 0, -0.01 | 1, -0.03 |
| 113.9 | Au | 0, 0.00 | 31, -0.97 | 0, -0.01 |
| 113.9 | Bg | 2, -0.10 | 13, -0.46 | 13, -0.34 |
| 114.2 | Bu | 0, 0.00 | 31, -0.98 | 0, -0.01 |
| 116.7 | Bu | 2, -0.07 | 1, -0.02 | 30, -0.67 |
| 117.3 | Bg | 3, -0.11 | 16, -0.45 | 20, -0.41 |
| 118.1 | Au | 3, -0.14 | 1, -0.02 | 23, -0.52 |
| 118.4 | Ag | 1, -0.05 | 51, -1.64 | 5, -0.13 |
| 141.0 | Bg | 0, 0.00 | 0, 0.00 | 0, 0.00 |
| 143.3 | Au | 1, -0.03 | 0, 0.00 | 1, -0.02 |
| 146.6 | Bu | 10, -0.51 | 2, -0.08 | 27, -0.75 |
| 153.8 | Au | 0, 0.00 | 0, 0.00 | 0, 0.00 |
| 157.9 | Ag | 1, -0.04 | 3, -0.13 | 53, -1.61 |
| 160.8 | Au | 2, -0.13 | 2, -0.11 | 15, -0.47 |
| 164.2 | Bu | 3, -0.19 | 1, -0.03 | 4, -0.13 |
| 167.6 | Bg | 1, -0.06 | 6, -0.28 | 28, -0.89 |
| 170.3 | Bg | 0, 0.00 | 1, -0.05 | 0, -0.01 |
| 177.7 | Au | 5, -0.33 | 12, -0.58 | 12, -0.41 |
| 182.1 | Ag | 12, -0.74 | 0, 0.00 | 1, -0.02 |
| 183.0 | Bu | 10, -0.62 | 13, -0.64 | 7, -0.26 |
| 184.1 | Bg | 9, -0.57 | 8, -0.39 | 3, -0.11 |
| 192.5 | Au | 0, -0.02 | 0, -0.01 | 0, -0.01 |
| 203.5 | Ag | 1, -0.05 | 11, -0.62 | 10, -0.42 |
| 203.6 | Au | 0, -0.02 | 0, 0.00 | 9, -0.33 |
| 205.5 | Bu | 2, -0.16 | 0, 0.00 | 33, -1.32 |
| 207.2 | Bg | 0, -0.03 | 0, 0.00 | 5, -0.20 |
| 215.8 | Bu | 1, -0.04 | 3, -0.24 | 8, -0.34 |
| 217.5 | Ag | 3, -0.19 | 13, -0.73 | 50, -2.04 |
| 221.2 | Au | 0, -0.01 | 0, 0.00 | 6, -0.26 |
| 222.1 | Bu | 2, -0.12 | 18, -1.07 | 10, -0.37 |
| 238.3 | Ag | 1, -0.12 | 5, -0.32 | 30, -1.33 |
| 245.8 | Bu | 10, -0.85 | 4, -0.25 | 8, -0.35 |
| 246.9 | Bg | 1, -0.07 | 0, -0.02 | 0, 0.00 |
| 248.5 | Au | 0, -0.04 | 1, -0.07 | 0, -0.01 |
| 253.4 | Bg | 4, -0.35 | 11, -0.72 | 11, -0.54 |
| 254.9 | Bu | 1, -0.07 | 8, -0.56 | 4, -0.20 |
| 257.4 | Au | 3, -0.28 | 12, -0.79 | 7, -0.33 |
| 262.5 | Ag | 0, -0.02 | 1, -0.04 | 0, 0.00 |
| 272.8 | Bu | 8, -0.71 | 1, -0.10 | 2, -0.09 |
| 274.2 | Bg | 0, -0.01 | 1, -0.05 | 0, 0.00 |
| 277.3 | Au | 0, 0.00 | 0, -0.01 | 0, 0.00 |
| 277.9 | Ag | 9, -0.88 | 8, -0.56 | 3, -0.16 |
| 286.1 | Ag | 2, -0.17 | 3, -0.20 | 1, -0.04 |
| 291.4 | Bu | 14, -1.42 | 3, -0.22 | 4, -0.23 |
| 299.3 | Au | 25, -2.66 | 0, -0.01 | 2, -0.10 |
| 299.8 | Bg | 27, -2.84 | 0, -0.01 | 2, -0.13 |
| 302.2 | Ag | 27, -2.89 | 8, -0.67 | 1, -0.04 |
| 308.3 | Bu | 21, -2.25 | 0, -0.03 | 3, -0.19 |
| 325.4 | Ag | 11, -1.33 | 3, -0.33 | 5, -0.28 |
| 331.8 | Bu | 0, -0.04 | 23, -2.07 | 3, -0.21 |
| 335.4 | Ag | 7, -0.76 | 14, -1.24 | 7, -0.43 |
| 342.5 | Bg | 11, -1.23 | 1, -0.09 | 8, -0.51 |
| 343.0 | Bu | 4, -0.39 | 1, -0.07 | 3, -0.17 |
| 343.5 | Au | 13, -1.47 | 1, -0.12 | 9, -0.55 |
| 355.2 | Ag | 33, -3.72 | 8, -0.73 | 3, -0.17 |
| 375.8 | Bu | 5, -0.71 | 11, -1.21 | 2, -0.14 |
| 379.2 | Au | 2, -0.32 | 21, -2.08 | 0, -0.01 |
| 379.4 | Bg | 3, -0.39 | 21, -2.10 | 0, -0.01 |
| 389.3 | Bu | 6, -0.02* | 16, -1.51 | 4, -0.32 |
| 393.4 | Bu | 39, -5.86* | 7, -0.70 | 4, -0.32 |
| 406.1 | Bg | 37, -4.62 | 8, -0.78 | 1, -0.06 |
| 406.7 | Au | 38, -4.76 | 8, -0.74 | 1, -0.05 |
| 409.4 | Ag | 23, -3.28 | 11, -1.23 | 5, -0.41 |
| 428.3 | Ag | 2, -0.35 | 11, -1.25 | 0, -0.02 |
| 430.7 | Bu | 18, -2.52 | 3, -0.34 | 0, -0.02 |
| 439.6 | Bu | 3, -0.40 | 8, -0.91 | 0, -0.02 |
| 444.7 | Ag | 0, -0.03 | 0, -0.01 | 0, 0.00 |
| 448.7 | Ag | 40, -5.40 | 16, -1.76 | 1, -0.08 |
| 448.8 | Bu | 11, -1.34 | 2, -0.21 | 0, -0.04 |
| 474.7 | Ag | 22, -3.15 | 12, -1.37 | 2, -0.16 |
| 480.8 | Bu | 19, -2.75 | 12, -1.45 | 1, -0.07 |

For a small change of mass, or a mode that the element dominates, and unless the mode mixes with a near one of its own symmetry, a shift is close to ω[√(1 − s(1 − m/m′)) − 1], where m and m′ are the two masses and s is the element's share of the kinetic energy. That is exact for a diatomic molecule, and for any mode to first order in the change of mass. For the mode at 449 cm⁻¹ (Ag) with ²⁶Mg that is 448.7 × [√(1 − 0.403 × 0.0646) − 1] = -5.88 cm⁻¹, against -5.40 from the whole matrix. The shifts are harmonic, and leave out the change of volume and the disorder of a mixture of isotopes.

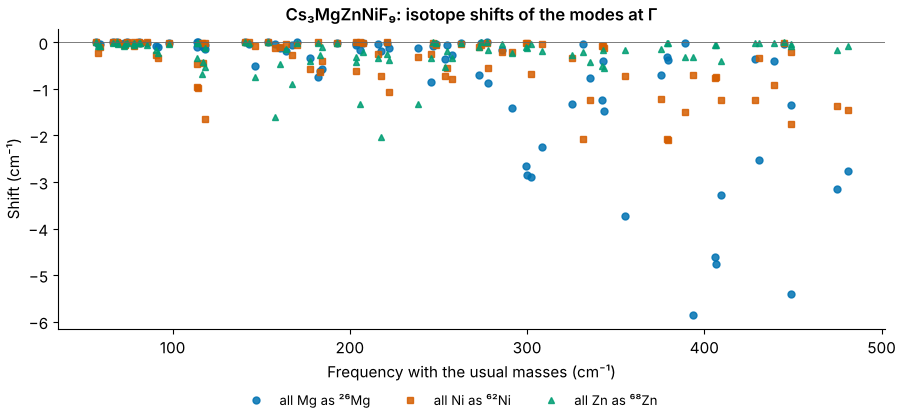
How far each real mode at Γ of ordering F1-8 (C2/m) moves when all atoms of one element are given another isotope's mass.

## Ordering S5 (P2_1/m)

It stands for 17% of the polymorph at 300 K. Its modes are its own, so what follows isn't averaged with other orderings.

The modes are from r²SCAN+rVV10 with a Hubbard U of 3.97 eV on Ni, in our DFT code. The log of the vibrations tells of the spins and the U.

Changing an isotope changes the masses and leaves the force constants alone, so the shifts show which atoms each line belongs to. The dynamical matrix was built again from the force constants that were calculated for the vibrations at Γ, with each of the elements below in turn given another mass, and modes were paired by the overlap of their eigenvectors. A star marks a pair whose squared overlap is under 0.7, where the new mass mixes neighbouring modes and the shift means little. The masses are physical constants.

| Element | Usual mass (amu) | Substituted mass (amu) |
| --- | --- | --- |
| Mg | 24.305 | 25.983 |
| Ni | 58.693 | 61.928 |
| Zn | 65.380 | 67.925 |

| cm⁻¹ | Symmetry | Mg's share (%), and shift with ²⁶Mg (cm⁻¹) | Ni's share (%), and shift with ⁶²Ni (cm⁻¹) | Zn's share (%), and shift with ⁶⁸Zn (cm⁻¹) |
| --- | --- | --- | --- | --- |
| 55.6 | Ag | 0, -0.01 | 2, -0.03 | 1, -0.01 |
| 64.1 | Bu | 0, -0.01 | 0, 0.00 | 1, -0.01 |
| 64.9 | Bg | 1, -0.02 | 15, -0.27 | 3, -0.03 |
| 66.0 | Ag | 0, 0.00 | 0, 0.00 | 0, 0.00 |
| 66.3 | Au | 1, -0.02 | 0, 0.00 | 3, -0.03 |
| 68.9 | Bu | 1, -0.02 | 1, -0.02 | 3, -0.04 |
| 72.7 | Au | 1, -0.02 | 3, -0.06 | 4, -0.06 |
| 72.8 | Bu | 1, -0.03 | 3, -0.06 | 4, -0.05 |
| 74.6 | Ag | 0, 0.00 | 0, 0.00 | 1, -0.01 |
| 77.8 | Bg | 1, -0.01 | 0, 0.00 | 1, -0.01 |
| 79.2 | Ag | 1, -0.01 | 6, -0.14 | 2, -0.04 |
| 81.0 | Ag | 0, 0.00 | 0, 0.00 | 0, -0.01 |
| 81.3 | Bg | 0, 0.00 | 0, 0.00 | 1, -0.01 |
| 87.9 | Bu | 1, -0.02 | 4, -0.11 | 9, -0.15 |
| 89.3 | Ag | 2, -0.05 | 7, -0.18 | 5, -0.09 |
| 92.3 | Bu | 3, -0.09 | 7, -0.16 | 4, -0.07 |
| 102.7 | Ag | 3, -0.10 | 15, -0.43 | 12, -0.24 |
| 105.1 | Au | 2, -0.09 | 0, -0.02 | 41, -0.83 |
| 113.8 | Au | 0, 0.00 | 30, -0.94 | 1, -0.01 |
| 113.8 | Bu | 0, 0.00 | 31, -0.96 | 1, -0.01 |
| 117.7 | Bu | 2, -0.10 | 1, -0.02 | 26, -0.60 |
| 119.4 | Ag | 2, -0.10 | 46, -1.47 | 10, -0.24 |
| 120.7 | Bg | 0, 0.00 | 34, -1.12 | 0, -0.01 |
| 125.3 | Au | 13, -0.57 | 0, 0.00 | 0, 0.00 |
| 141.2 | Bg | 0, 0.00 | 0, 0.00 | 0, 0.00 |
| 141.8 | Bu | 10, -0.47 | 1, -0.05 | 21, -0.56 |
| 144.0 | Au | 1, -0.06 | 0, -0.01 | 3, -0.08 |
| 149.4 | Au | 0, 0.00 | 4, -0.16 | 10, -0.27 |
| 153.0 | Ag | 1, -0.07 | 3, -0.10 | 55, -1.61 |
| 153.7 | Au | 0, 0.00 | 0, 0.00 | 0, 0.00 |
| 161.5 | Bu | 6, -0.33 | 1, -0.06 | 13, -0.40 |
| 166.6 | Bg | 0, -0.02 | 3, -0.12 | 37, -1.23 |
| 172.4 | Bg | 2, -0.11 | 0, 0.00 | 5, -0.13 |
| 178.6 | Bu | 7, -0.40 | 14, -0.66 | 13, -0.46 |
| 179.8 | Ag | 7, -0.48 | 1, -0.06 | 2, -0.07 |
| 182.5 | Au | 5, -0.31 | 10, -0.51 | 7, -0.24 |
| 189.9 | Bg | 5, -0.30 | 2, -0.08 | 2, -0.08 |
| 191.6 | Au | 1, -0.03 | 0, -0.02 | 0, -0.01 |
| 196.8 | Ag | 5, -0.32 | 16, -0.85 | 13, -0.45 |
| 201.3 | Au | 1, -0.05 | 0, -0.01 | 4, -0.15 |
| 205.6 | Bu | 1, -0.07 | 1, -0.06 | 22, -0.88 |
| 209.9 | Bu | 0, -0.01 | 0, -0.01 | 15, -0.59 |
| 221.1 | Ag | 5, -0.35 | 8, -0.45 | 61, -2.56 |
| 222.4 | Au | 0, -0.01 | 0, 0.00 | 4, -0.15 |
| 223.3 | Bu | 0, -0.03 | 17, -1.07 | 6, -0.24 |
| 223.6 | Bg | 1, -0.09 | 4, -0.27 | 35, -1.46 |
| 231.4 | Au | 5, -0.42 | 0, -0.01 | 1, -0.05 |
| 240.8 | Bu | 0, -0.02 | 3, -0.17 | 7, -0.30 |
| 245.6 | Au | 9, -0.74 | 11, -0.71 | 3, -0.13 |
| 251.3 | Bu | 6, -0.59 | 1, -0.09 | 1, -0.04 |
| 255.1 | Bg | 3, -0.26 | 11, -0.75 | 9, -0.40 |
| 256.0 | Bu | 1, -0.13 | 12, -0.79 | 6, -0.30 |
| 256.3 | Ag | 0, -0.02 | 2, -0.11 | 0, -0.02 |
| 263.8 | Bg | 1, -0.07 | 0, 0.00 | 3, -0.14 |
| 265.2 | Au | 0, -0.02 | 0, -0.03 | 1, -0.03 |
| 270.8 | Ag | 15, -1.49 | 3, -0.22 | 12, -0.62 |
| 277.1 | Ag | 1, -0.05 | 4, -0.28 | 0, -0.01 |
| 279.6 | Bg | 0, -0.04 | 2, -0.12 | 1, -0.06 |
| 279.7 | Bu | 14, -1.37 | 1, -0.08 | 4, -0.23 |
| 283.4 | Au | 20, -1.90 | 2, -0.12 | 0, 0.00 |
| 298.8 | Bu | 15, -1.56 | 3, -0.28 | 4, -0.22 |
| 304.2 | Ag | 22, -2.34 | 5, -0.48 | 1, -0.06 |
| 307.0 | Bu | 16, -1.65 | 0, -0.02 | 2, -0.13 |
| 317.3 | Bg | 19, -2.32 | 0, -0.03 | 2, -0.12 |
| 322.7 | Ag | 13, -1.57 | 8, -0.72 | 4, -0.24 |
| 328.1 | Au | 2, -0.17 | 1, -0.05 | 0, -0.02 |
| 334.2 | Bu | 0, -0.05 | 23, -2.05 | 4, -0.23 |
| 339.1 | Ag | 10, -1.19 | 7, -0.61 | 8, -0.52 |
| 353.8 | Bg | 36, -4.24 | 9, -0.88 | 2, -0.14 |
| 357.0 | Ag | 25, -2.83 | 12, -1.08 | 3, -0.23 |
| 362.2 | Au | 0, -0.01 | 0, -0.04 | 9, -0.58 |
| 364.7 | Bu | 3, -0.40 | 1, -0.13 | 6, -0.38 |
| 378.6 | Bu | 3, -0.40 | 18, -1.91 | 0, -0.02 |
| 383.4 | Au | 0, -0.03 | 26, -2.57 | 1, -0.08 |
| 387.8 | Bu | 26, -3.46 | 6, -0.57 | 5, -0.37 |
| 400.7 | Bg | 32, -3.72 | 19, -1.99 | 1, -0.04 |
| 402.3 | Ag | 3, -0.48 | 21, -2.22 | 0, -0.01 |
| 405.1 | Bu | 31, -4.07 | 8, -0.83 | 3, -0.21 |
| 413.5 | Au | 35, -4.61 | 3, -0.29 | 0, 0.00 |
| 414.5 | Ag | 26, -3.94 | 9, -0.98 | 5, -0.35 |
| 433.1 | Bu | 11, -1.38 | 7, -0.86 | 0, -0.04 |
| 442.1 | Bu | 1, -0.12 | 2, -0.23 | 0, -0.01 |
| 444.2 | Ag | 4, -0.78 | 1, -0.16 | 0, -0.03 |
| 446.4 | Ag | 34, -4.39 | 10, -1.22 | 1, -0.11 |
| 451.8 | Ag | 20, -2.48 | 16, -1.58 | 1, -0.09 |
| 461.5 | Bu | 17, -2.53 | 3, -0.41 | 1, -0.08 |
| 479.5 | Bu | 16, -2.24 | 12, -1.38 | 1, -0.10 |

For a small change of mass, or a mode that the element dominates, and unless the mode mixes with a near one of its own symmetry, a shift is close to ω[√(1 − s(1 − m/m′)) − 1], where m and m′ are the two masses and s is the element's share of the kinetic energy. That is exact for a diatomic molecule, and for any mode to first order in the change of mass. For the mode at 413 cm⁻¹ (Au) with ²⁶Mg that is 413.5 × [√(1 − 0.351 × 0.0646) − 1] = -4.71 cm⁻¹, against -4.61 from the whole matrix. The shifts are harmonic, and leave out the change of volume and the disorder of a mixture of isotopes.

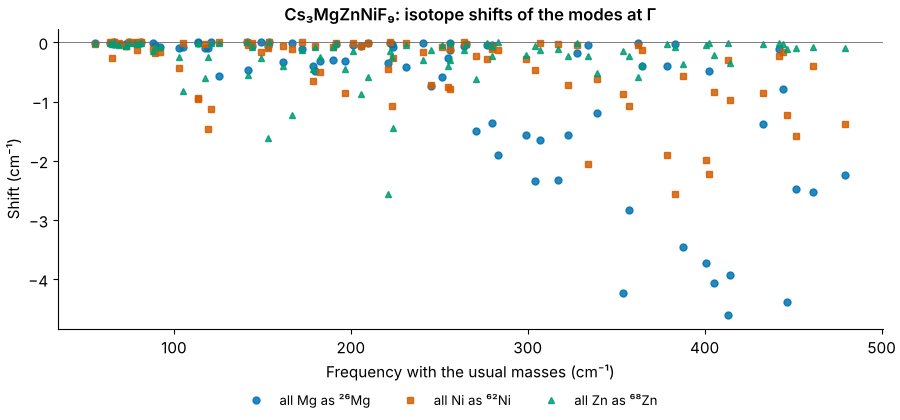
How far each real mode at Γ of ordering S5 (P2_1/m) moves when all atoms of one element are given another isotope's mass.

## Ordering F1-200 (P1)

It stands for 12% of the polymorph at 300 K. Its modes are its own, so what follows isn't averaged with other orderings.

The modes are from r²SCAN+rVV10 with a Hubbard U of 3.97 eV on Ni, in our DFT code. The log of the vibrations tells of the spins and the U.

Changing an isotope changes the masses and leaves the force constants alone, so the shifts show which atoms each line belongs to. The dynamical matrix was built again from the force constants that were calculated for the vibrations at Γ, with each of the elements below in turn given another mass, and modes were paired by the overlap of their eigenvectors. A star marks a pair whose squared overlap is under 0.7, where the new mass mixes neighbouring modes and the shift means little. The masses are physical constants.

| Element | Usual mass (amu) | Substituted mass (amu) |
| --- | --- | --- |
| Zn | 65.380 | 67.925 |
| Mg | 24.305 | 25.983 |
| Ni | 58.693 | 61.928 |

| cm⁻¹ | Symmetry | Zn's share (%), and shift with ⁶⁸Zn (cm⁻¹) | Mg's share (%), and shift with ²⁶Mg (cm⁻¹) | Ni's share (%), and shift with ⁶²Ni (cm⁻¹) |
| --- | --- | --- | --- | --- |
| 54.3 | A | 6, -0.06 | 0, -0.01 | 3, -0.04 |
| 55.2 | A | 2, -0.02 | 1, -0.02 | 2, -0.04 |
| 57.2 | A | 0, 0.00 | 0, 0.00 | 0, -0.01* |
| 57.4 | A | 9, -0.10 | 2, -0.04 | 11, -0.18* |
| 58.9 | A | 6, -0.07 | 2, -0.04 | 5, -0.09 |
| 59.9 | A | 8, -0.10 | 1, -0.01 | 5, -0.08 |
| 60.7 | A | 2, -0.03 | 1, -0.03 | 7, -0.12 |
| 63.8 | A | 2, -0.03 | 0, -0.01 | 1, -0.02 |
| 63.9 | A | 1, -0.02 | 1, -0.02 | 1, -0.02 |
| 65.7 | A | 1, -0.01 | 0, -0.01 | 0, -0.01 |
| 66.0 | A | 1, -0.01 | 0, 0.00 | 0, -0.01 |
| 66.9 | A | 1, -0.01 | 0, -0.01 | 0, -0.01 |
| 68.9 | A | 0, 0.00 | 0, 0.00 | 0, 0.00 |
| 70.1 | A | 2, -0.03 | 1, -0.02 | 1, -0.02 |
| 72.1 | A | 9, -0.12 | 1, -0.02 | 2, -0.04 |
| 72.7 | A | 5, -0.08 | 1, -0.03 | 2, -0.04 |
| 73.4 | A | 3, -0.04 | 1, -0.02 | 5, -0.10 |
| 73.9 | A | 1, -0.01 | 0, 0.00 | 0, -0.01 |
| 74.5 | A | 2, -0.03 | 1, -0.02 | 5, -0.10 |
| 75.3 | A | 4, -0.06 | 0, -0.01 | 3, -0.06 |
| 76.1 | A | 1, -0.01 | 1, -0.02 | 5, -0.11 |
| 77.8 | A | 3, -0.05 | 1, -0.02 | 1, -0.02 |
| 78.0 | A | 4, -0.05 | 1, -0.03 | 4, -0.08 |
| 79.5 | A | 4, -0.06 | 1, -0.03 | 1, -0.03 |
| 80.0 | A | 3, -0.05 | 1, -0.03 | 2, -0.05 |
| 80.9 | A | 0, -0.01 | 0, 0.00 | 0, 0.00 |
| 81.0 | A | 0, -0.01 | 0, -0.01 | 0, 0.00 |
| 84.6 | A | 6, -0.10 | 0, -0.01 | 1, -0.03 |
| 84.9 | A | 3, -0.04 | 1, -0.02 | 1, -0.03 |
| 86.2 | A | 2, -0.04 | 0, -0.01 | 0, -0.01 |
| 88.3 | A | 15, -0.26 | 1, -0.02 | 7, -0.16 |
| 89.9 | A | 7, -0.12 | 2, -0.07 | 8, -0.21 |
| 90.1 | A | 4, -0.07 | 2, -0.05 | 6, -0.15 |
| 92.5 | A | 7, -0.13 | 5, -0.15 | 13, -0.33 |
| 97.1 | A | 16, -0.30 | 3, -0.09 | 10, -0.26 |
| 98.7 | A | 1, -0.02 | 0, -0.01 | 1, -0.01 |
| 100.0 | A | 9, -0.17 | 7, -0.24 | 17, -0.46 |
| 109.5 | A | 41, -0.87 | 1, -0.03 | 3, -0.09 |
| 111.3 | A | 38, -0.84 | 1, -0.03 | 6, -0.20 |
| 112.4 | A | 22, -0.47 | 1, -0.04 | 13, -0.43 |
| 114.2 | A | 6, -0.14 | 1, -0.05 | 27, -0.85 |
| 114.4 | A | 7, -0.14 | 1, -0.03 | 27, -0.85 |
| 115.6 | A | 5, -0.11 | 1, -0.03 | 28, -0.90 |
| 116.7 | A | 7, -0.15 | 2, -0.07 | 29, -0.96 |
| 118.0 | A | 11, -0.12* | 1, -0.06 | 34, -1.30 |
| 118.0 | A | 13, -0.44* | 2, -0.07 | 18, -0.38 |
| 119.1 | A | 28, -0.65 | 4, -0.15 | 10, -0.39 |
| 120.2 | A | 25, -0.58 | 4, -0.16 | 17, -0.62 |
| 121.6 | A | 6, -0.12 | 3, -0.13 | 37, -1.03 |
| 123.6 | A | 25, -0.61 | 5, -0.23 | 5, -0.14 |
| 134.2 | A | 37, -0.98 | 3, -0.16 | 4, -0.15 |
| 139.8 | A | 10, -0.31 | 7, -0.37 | 9, -0.37 |
| 141.7 | A | 24, -0.77 | 3, -0.16 | 6, -0.26 |
| 142.0 | A | 7, -0.06 | 1, -0.03 | 3, -0.06 |
| 143.3 | A | 5, -0.12 | 1, -0.05 | 1, -0.04 |
| 144.6 | A | 2, -0.06 | 1, -0.03 | 2, -0.06 |
| 146.3 | A | 9, -0.23 | 4, -0.20 | 2, -0.06 |
| 148.9 | A | 1, -0.03 | 1, -0.04 | 0, -0.02 |
| 155.9 | A | 10, -0.30 | 1, -0.04 | 5, -0.23 |
| 158.1 | A | 13, -0.39 | 2, -0.10 | 12, -0.53 |
| 159.8 | A | 14, -0.43 | 1, -0.08 | 8, -0.33 |
| 160.9 | A | 15, -0.49 | 2, -0.13 | 4, -0.19 |
| 162.0 | A | 22, -0.71 | 1, -0.07 | 4, -0.19 |
| 162.6 | A | 11, -0.31 | 1, -0.08 | 10, -0.43 |
| 163.7 | A | 12, -0.36 | 3, -0.15 | 2, -0.09 |
| 165.5 | A | 14, -0.41 | 3, -0.15 | 6, -0.25 |
| 167.6 | A | 6, -0.18 | 4, -0.23 | 3, -0.10 |
| 170.5 | A | 4, -0.15 | 2, -0.12 | 1, -0.06 |
| 171.2 | A | 4, -0.13 | 2, -0.13 | 2, -0.11 |
| 173.2 | A | 8, -0.25 | 6, -0.37 | 3, -0.14 |
| 175.3 | A | 11, -0.37 | 8, -0.48 | 3, -0.17 |
| 176.7 | A | 7, -0.23 | 9, -0.56 | 3, -0.14 |
| 179.8 | A | 6, -0.19 | 9, -0.57 | 3, -0.17 |
| 181.3 | A | 8, -0.28 | 10, -0.60 | 5, -0.23 |
| 183.5 | A | 8, -0.27 | 7, -0.46 | 7, -0.35 |
| 187.6 | A | 7, -0.25 | 7, -0.49 | 10, -0.50 |
| 191.1 | A | 14, -0.51 | 3, -0.22 | 8, -0.39 |
| 191.8 | A | 2, -0.07 | 8, -0.52 | 7, -0.33 |
| 194.6 | A | 0, -0.01 | 0, -0.02 | 0, -0.01 |
| 200.6 | A | 11, -0.48 | 3, -0.19 | 9, -0.52 |
| 203.2 | A | 9, -0.35 | 1, -0.09 | 4, -0.23 |
| 204.5 | A | 8, -0.32 | 1, -0.08 | 4, -0.21 |
| 206.5 | A | 16, -0.73 | 2, -0.11 | 7, -0.38 |
| 207.5 | A | 7, -0.29 | 1, -0.05 | 1, -0.04 |
| 208.7 | A | 19, -0.71 | 2, -0.14 | 6, -0.34 |
| 211.8 | A | 10, -0.47 | 1, -0.09 | 2, -0.14 |
| 213.8 | A | 19, -0.79 | 2, -0.13 | 6, -0.34 |
| 214.5 | A | 10, -0.44 | 1, -0.08 | 2, -0.11 |
| 215.3 | A | 18, -0.63 | 2, -0.13 | 5, -0.28 |
| 217.6 | A | 13, -0.52 | 2, -0.13 | 4, -0.22 |
| 219.8 | A | 7, -0.29 | 2, -0.14 | 7, -0.47 |
| 221.2 | A | 9, -0.35 | 1, -0.09 | 7, -0.54 |
| 222.3 | A | 16, -0.61 | 2, -0.12 | 10, -0.48 |
| 226.8 | A | 8, -0.32 | 2, -0.14 | 7, -0.43 |
| 230.0 | A | 12, -0.48 | 2, -0.22 | 2, -0.15 |
| 234.5 | A | 6, -0.28 | 8, -0.68 | 7, -0.46 |
| 237.7 | A | 7, -0.35 | 6, -0.42 | 6, -0.39 |
| 239.9 | A | 13, -0.55 | 0, -0.04 | 3, -0.20 |
| 243.8 | A | 6, -0.28 | 2, -0.14 | 3, -0.21 |
| 248.4 | A | 5, -0.22 | 3, -0.10* | 5, -0.35 |
| 248.9 | A | 5, -0.26 | 9, -0.91* | 7, -0.53 |
| 249.9 | A | 9, -0.53 | 4, -0.37 | 11, -0.73 |
| 252.1 | A | 14, -0.56 | 2, -0.18 | 18, -1.21 |
| 253.4 | A | 3, -0.14 | 1, -0.13 | 4, -0.28 |
| 255.1 | A | 8, -0.35 | 4, -0.32 | 12, -0.80 |
| 256.6 | A | 6, -0.27 | 3, -0.31 | 9, -0.60 |
| 258.8 | A | 4, -0.20 | 4, -0.34 | 8, -0.54 |
| 262.2 | A | 6, -0.26 | 3, -0.33 | 6, -0.38 |
| 262.7 | A | 4, -0.19 | 7, -0.56 | 7, -0.44 |
| 266.5 | A | 2, -0.09 | 4, -0.39 | 7, -0.51 |
| 268.4 | A | 3, -0.17 | 6, -0.58 | 5, -0.38 |
| 270.4 | A | 2, -0.09 | 2, -0.23 | 7, -0.45 |
| 271.5 | A | 2, -0.13 | 8, -0.86 | 5, -0.34 |
| 273.5 | A | 1, -0.05 | 3, -0.32 | 2, -0.13 |
| 274.4 | A | 3, -0.13 | 6, -0.56 | 5, -0.34 |
| 275.4 | A | 1, -0.07 | 4, -0.34 | 3, -0.23 |
| 277.6 | A | 1, -0.06 | 3, -0.32 | 3, -0.20 |
| 280.5 | A | 1, -0.06 | 4, -0.33 | 4, -0.31 |
| 282.1 | A | 1, -0.07 | 2, -0.26 | 4, -0.28 |
| 286.7 | A | 3, -0.15 | 3, -0.19* | 2, -0.12 |
| 287.3 | A | 1, -0.05 | 10, -1.26* | 1, -0.06 |
| 291.2 | A | 1, -0.04 | 5, -0.58 | 3, -0.21 |
| 293.4 | A | 3, -0.16 | 12, -1.07 | 4, -0.31 |
| 299.0 | A | 3, -0.15 | 24, -2.53 | 2, -0.19 |
| 300.6 | A | 3, -0.18 | 26, -2.73 | 0, -0.03 |
| 302.4 | A | 2, -0.13 | 21, -2.25 | 4, -0.30 |
| 304.5 | A | 3, -0.16 | 21, -2.22 | 5, -0.42 |
| 306.7 | A | 6, -0.33 | 21, -2.27 | 3, -0.22 |
| 307.5 | A | 16, -0.90 | 7, -0.92 | 3, -0.20 |
| 312.2 | A | 1, -0.06 | 17, -1.93 | 1, -0.10 |
| 314.0 | A | 7, -0.37 | 14, -1.39 | 2, -0.21 |
| 314.5 | A | 4, -0.23 | 14, -1.53 | 2, -0.17 |
| 321.9 | A | 8, -0.44 | 14, -1.57 | 2, -0.15 |
| 328.3 | A | 5, -0.29 | 5, -0.58 | 7, -0.63 |
| 331.3 | A | 6, -0.40 | 5, -0.49 | 8, -0.72 |
| 332.3 | A | 3, -0.21 | 4, -0.50 | 15, -1.35 |
| 333.9 | A | 4, -0.27 | 1, -0.15 | 19, -1.66 |
| 336.4 | A | 4, -0.26 | 7, -0.76 | 16, -1.45 |
| 340.2 | A | 2, -0.17 | 9, -0.99 | 7, -0.57 |
| 341.6 | A | 5, -0.32 | 9, -1.00 | 3, -0.25 |
| 349.5 | A | 4, -0.26 | 14, -1.63 | 4, -0.38 |
| 351.3 | A | 6, -0.37 | 13, -1.48 | 3, -0.26 |
| 356.0 | A | 4, -0.29 | 20, -2.50 | 5, -0.42 |
| 359.6 | A | 10, -0.67 | 6, -0.58 | 7, -0.69 |
| 361.4 | A | 9, -0.62 | 14, -2.18 | 8, -0.74 |
| 365.8 | A | 6, -0.42 | 11, -1.10 | 15, -1.42 |
| 367.0 | A | 2, -0.13 | 33, -4.11 | 12, -1.10 |
| 374.4 | A | 2, -0.13 | 25, -2.74 | 8, -0.85 |
| 378.7 | A | 2, -0.11 | 5, -0.66 | 17, -1.71 |
| 381.3 | A | 1, -0.06 | 4, -0.62 | 19, -1.92 |
| 383.8 | A | 1, -0.08 | 7, -0.94 | 17, -1.75 |
| 386.1 | A | 4, -0.25 | 14, -1.65 | 8, -0.80 |
| 390.2 | A | 3, -0.22 | 12, -1.68 | 9, -0.98 |
| 397.1 | A | 3, -0.21 | 34, -4.83 | 9, -0.94 |
| 400.8 | A | 3, -0.26 | 28, -4.06 | 10, -1.01* |
| 401.3 | A | 3, -0.22 | 13, -1.57 | 15, -1.63* |
| 404.8 | A | 2, -0.13 | 33, -3.95 | 8, -0.81 |
| 407.2 | A | 2, -0.13 | 30, -3.78 | 8, -0.78 |
| 414.4 | A | 3, -0.23 | 16, -2.29 | 7, -0.80 |
| 419.9 | A | 1, -0.11 | 29, -3.75 | 8, -0.91 |
| 421.9 | A | 6, -0.56 | 8, -0.69 | 6, -0.68 |
| 424.0 | A | 3, -0.20 | 4, -0.07 | 5, -0.55 |
| 427.0 | A | 1, -0.08 | 45, -7.84* | 4, -0.51 |
| 428.0 | A | 11, -0.75 | 6, 0.05* | 3, -0.32 |
| 428.8 | A | 2, -0.18 | 19, -2.39* | 7, -0.68 |
| 437.3 | A | 1, -0.08 | 14, -2.15 | 6, -0.74 |
| 439.0 | A | 0, -0.04 | 8, -1.10 | 7, -0.76 |
| 442.4 | A | 1, -0.08 | 8, -1.29 | 5, -0.56 |
| 444.7 | A | 0, -0.03 | 7, -1.17* | 3, -0.40 |
| 446.9 | A | 0, -0.02 | 16, -2.17* | 7, -0.89 |
| 450.8 | A | 0, -0.04 | 16, -2.19 | 7, -0.84 |
| 452.9 | A | 1, -0.07 | 18, -2.08 | 9, -0.94 |
| 455.9 | A | 1, -0.12 | 24, -2.79 | 8, -0.87 |
| 464.8 | A | 0, -0.04 | 20, -2.82 | 6, -0.73 |
| 467.0 | A | 0, -0.02 | 22, -3.06 | 11, -1.24 |
| 475.6 | A | 1, -0.11 | 22, -3.28 | 9, -1.05 |
| 481.3 | A | 1, -0.09 | 20, -2.91 | 11, -1.34 |

For a small change of mass, or a mode that the element dominates, and unless the mode mixes with a near one of its own symmetry, a shift is close to ω[√(1 − s(1 − m/m′)) − 1], where m and m′ are the two masses and s is the element's share of the kinetic energy. That is exact for a diatomic molecule, and for any mode to first order in the change of mass. For the mode at 397 cm⁻¹ (A) with ²⁶Mg that is 397.1 × [√(1 − 0.341 × 0.0646) − 1] = -4.40 cm⁻¹, against -4.83 from the whole matrix. The shifts are harmonic, and leave out the change of volume and the disorder of a mixture of isotopes.

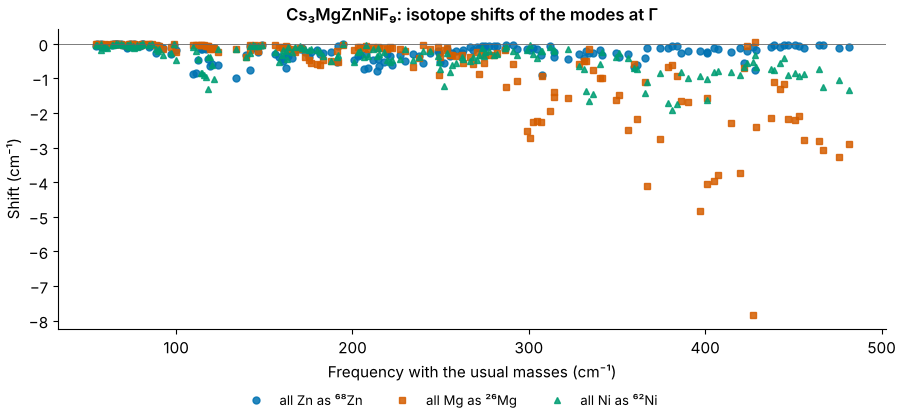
How far each real mode at Γ of ordering F1-200 (P1) moves when all atoms of one element are given another isotope's mass.
